# The vibrations of Mg3Ga2B4O12

The nominal charges in Mg3Ga2B4O12 are Mg +2, Ga +3, B +3 and O -2. These are the harmonic vibrations of its low states, in a learned interatomic potential.

## S1, at 0.0 meV/atom

Harmonic phonons, in a supercell of 84 atoms: the mean frequency is 16.51 THz and the highest 44.90 THz.
At Γ, in THz: 0.00 0.00 0.00 1.87 2.71 3.25 3.88 4.60 4.71 4.80 5.07 5.15 5.26 5.51 6.35 7.08 7.16 7.67 8.58 8.71 8.83 9.18 9.24 10.28 10.75 10.94 11.07 11.10 11.55 11.82 12.47 12.90 13.73 13.77 15.42 15.48 15.55 16.74 16.86 17.38 17.68 19.86 19.90 20.10 20.42 20.44 20.55 21.51 21.52 22.32 22.67 26.94 26.95 29.36 30.72 36.01 36.95 37.25 40.76 40.97 41.29 44.38 44.90
This small supercell only interpolates most wave vectors, so imaginary modes in it are weak evidence of instability. They came out at q = (0, 0.5, 0.5), 1.83i THz; q = (0, 0.333, -0.333), 1.58i THz; q = (0, 0.333, 0.333), 1.37i THz; q = (0, 0.5, 0), 1.32i THz.
On the mesh, 0.3% of the modes came out below 0.3i THz. Imaginary modes count as real in what follows.
The zero-point energy is 102.5 meV/atom. The vibrational free energy is 84.7 meV/atom at 300 K and -75.0 at 900 K, with entropies of 1.63 and 4.24 k per atom.

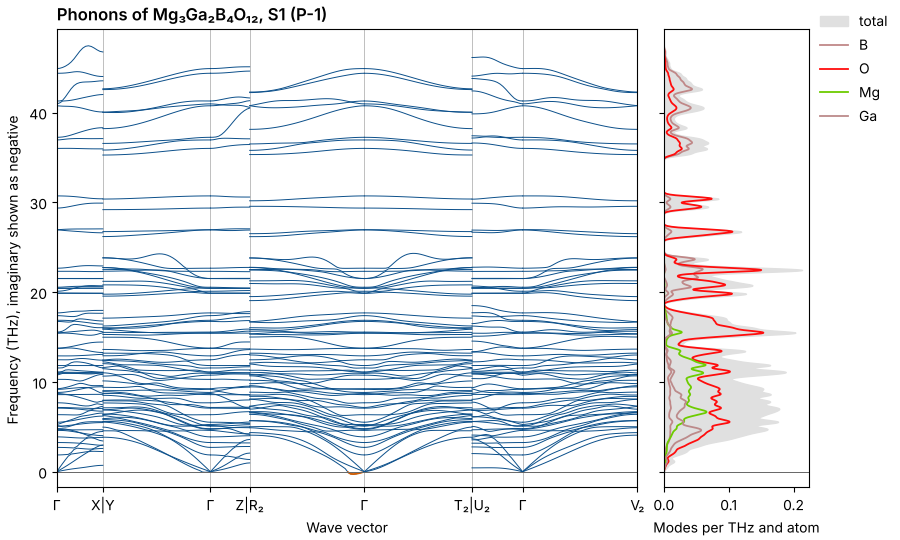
The phonon dispersion of S1, the lowest state, and its density of states by element, from finite displacements in a supercell of 1008 atoms in the learned potential, with no splitting of longitudinal and transverse optical modes at Γ. A branch dips to 0.27i THz, but only where it is interpolated: at the wave vectors that the supercell holds, none is imaginary. The search's smaller supercell had given 1.83i THz at q = (0, 0.5, 0.5), which this one doesn't bear out. The top tenth of the frequency range, which ends near 47.2 THz, is 73% B and 26% O by kinetic energy, and the lowest 15% of the modes are 53% O and 27% Ga.

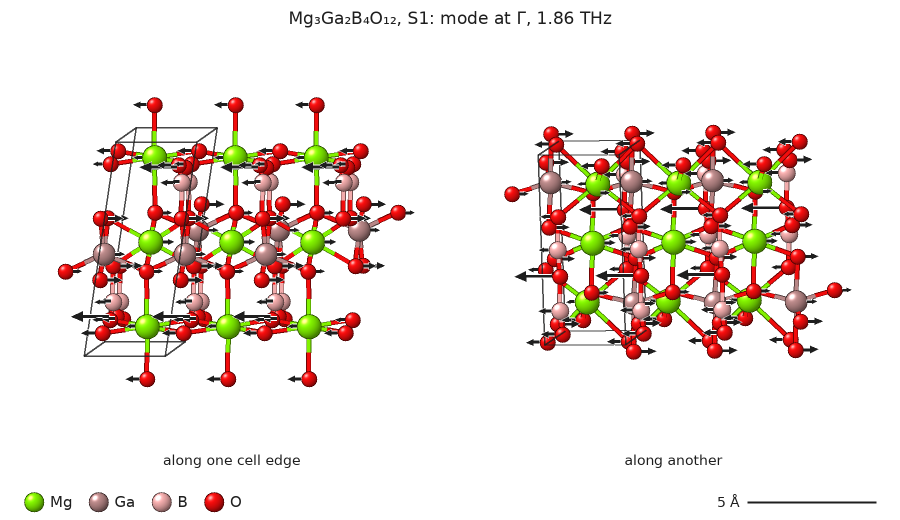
The lowest optical mode at Γ, in S1: 1.86 THz (62 cm⁻¹). By kinetic energy it is 72% O and 15% Ga. The arrows give the atoms' displacements, much enlarged and seen along two edges of the cell. Those under 15% of the largest are left out.

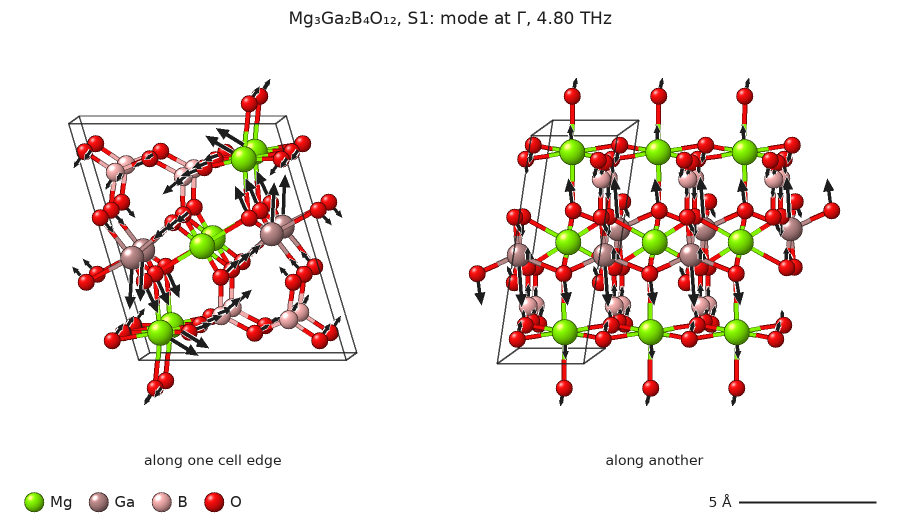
The mode at Γ in which Ga carries most of the motion, in S1: 4.80 THz (160 cm⁻¹). By kinetic energy it is 66% Ga, 16% O and 15% Mg. The arrows give the atoms' displacements, much enlarged and seen along two edges of the cell. Those under 15% of the largest are left out.

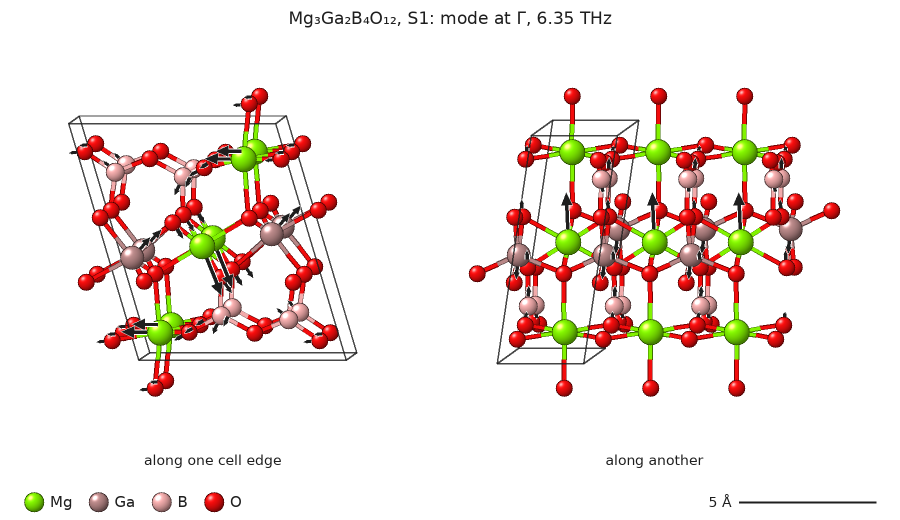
The mode at Γ in which Mg carries most of the motion, in S1: 6.35 THz (212 cm⁻¹). By kinetic energy it is 58% Mg and 29% Ga. The arrows give the atoms' displacements, much enlarged and seen along two edges of the cell. Those under 15% of the largest are left out.

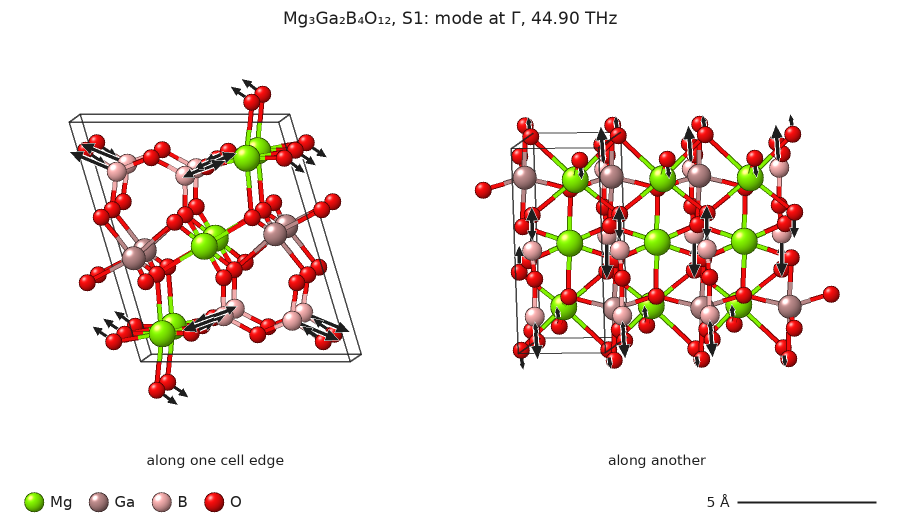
The highest mode at Γ, in S1: 44.90 THz (1498 cm⁻¹). By kinetic energy it is 73% B and 26% O. The arrows give the atoms' displacements, much enlarged and seen along two edges of the cell. Those under 15% of the largest are left out.

## S3, at +2.0 meV/atom

Harmonic phonons, in a supercell of 84 atoms: the mean frequency is 16.71 THz and the highest 41.97 THz.
At the few wave vectors tested for instability, no mode lies below 0.3i THz.
The zero-point energy is 103.6 meV/atom. The vibrational free energy is 88.8 meV/atom at 300 K and -62.0 at 900 K, with entropies of 1.47 and 4.06 k per atom.

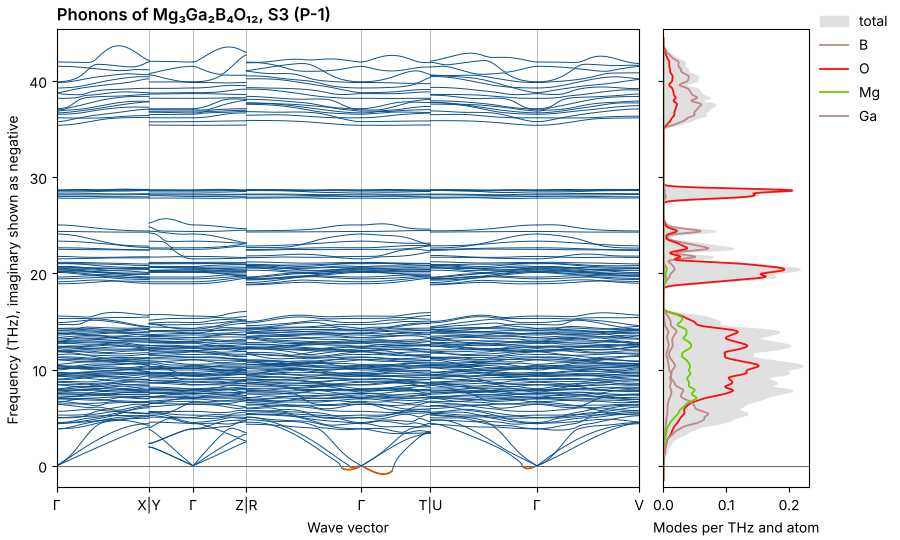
The phonon dispersion of S3, at +2.0 meV/atom, and its density of states by element, from finite displacements in a supercell of 672 atoms in the learned potential, with no splitting of longitudinal and transverse optical modes at Γ. A branch dips to 0.87i THz, but only where it is interpolated: at the wave vectors that the supercell holds, none is imaginary. The top tenth of the frequency range, which ends near 43.6 THz, is 72% B and 27% O by kinetic energy, and the lowest 15% of the modes are 43% Ga, 31% O and 21% Mg.

## S8, at +4.3 meV/atom

Harmonic phonons, in a supercell of 84 atoms: the mean frequency is 16.54 THz and the highest 45.26 THz.
At Γ, in THz: 0.00 0.00 0.00 2.92 3.35 3.78 4.37 4.78 5.03 5.09 5.34 5.55 5.96 6.27 6.56 6.85 7.14 7.86 8.44 8.52 9.00 9.52 10.06 10.27 10.93 11.18 11.36 11.55 11.63 11.79 12.10 12.55 13.36 14.83 15.54 15.59 16.54 16.96 17.04 17.50 18.27 18.68 18.79 19.83 20.28 20.59 20.65 21.13 21.17 21.95 22.23 26.49 26.50 28.72 30.10 35.44 37.36 37.57 39.99 40.14 41.09 44.84 45.26
This small supercell only interpolates most wave vectors, so imaginary modes in it are weak evidence of instability. They came out at q = (0, 0.5, 0.5), 0.97i THz; q = (0, 0.333, 0.333), 0.88i THz; q = (0, 0.5, 0), 0.71i THz; q = (0, 0.333, 0), 0.63i THz.
On the mesh, 0.2% of the modes came out below 0.3i THz. Imaginary modes count as real in what follows.
The zero-point energy is 102.6 meV/atom. The vibrational free energy is 85.3 meV/atom at 300 K and -73.0 at 900 K, with entropies of 1.61 and 4.21 k per atom.

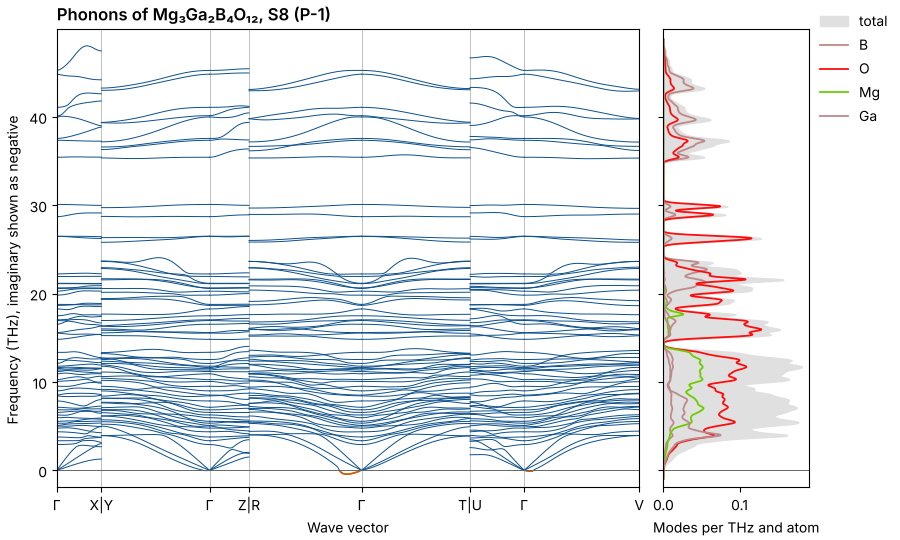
The phonon dispersion of S8, at +4.3 meV/atom, and its density of states by element, from finite displacements in a supercell of 1008 atoms in the learned potential, with no splitting of longitudinal and transverse optical modes at Γ. A branch dips to 0.42i THz, but only where it is interpolated: at the wave vectors that the supercell holds, none is imaginary. The search's smaller supercell had given 0.97i THz at q = (0, 0.5, 0.5), which this one doesn't bear out. The top tenth of the frequency range, which ends near 47.8 THz, is 73% B and 27% O by kinetic energy, and the lowest 15% of the modes are 47% O and 31% Ga.
